# The electronic structure of Ba3Sr2PbSe6O18, state by state (part 1 of 2)

The nominal charges in Ba3Sr2PbSe6O18 are Ba +2, Sr +2, Pb +2, Se +4 and O -2. A search with a learned interatomic potential found its low states, of which a few were chosen to stand for the rest. The states were relaxed in DFT (VASP 6.6.1, r²SCAN+rVV10, PAW, a cutoff of 600 eV, no spin-orbit coupling and no U), keeping their symmetry. They were picked by the potential's energies, as the lowest states of the close polymorphs and of some unlike ones, with samples of the orderings, so some low states are left out. The relaxations used a coarser k-mesh than the final energies and bands. A structure is given by its space group, its conventional cell in Å and degrees, and one atom of each site, with its Wyckoff position and fractional coordinates. Wave vectors and meshes refer to the primitive cell that was calculated, which isn't always the one printed. An atom's neighbours are those within 1.2 times the distance of its nearest, with each distance scaled by the two atoms' covalent radii, and any within the sum of those radii.

F1-1, one ordering of polymorph F1, has 60 atoms in the cell that was calculated.
Its relaxation, from the learned potential's structure, with the volume in Å³/atom, the pressure in GPa, the largest force in eV/Å and the energy in meV/atom above the last step's:
16.064 +1.74 0.665 +1.81
16.388 +0.64 0.650 +2.24
16.177 -0.01 0.041 +0.08
16.172 -0.05 0.073 +0.12
16.171 -0.02 0.016 0.00
Relaxed:
P1; a 8.670, b 10.691, c 11.109, α 107.1, β 92.4, γ 98.2
Ba 0.334 0.627 0.955
Ba 0.497 0.039 0.208
Ba 0.665 0.294 0.623
Ba 0.828 0.706 0.875
Ba 0.000 0.961 0.290
Ba 0.162 0.371 0.541
Sr 0.323 0.703 0.374
Sr 0.503 0.967 0.794
Sr 0.659 0.368 0.039
Sr 0.838 0.630 0.457
Pb 0.178 0.305 0.125
Pb 0.983 0.029 0.707
Se 0.009 0.609 0.151
Se 0.656 0.715 0.188
Se 0.179 0.947 0.974
Se 0.487 0.391 0.348
Se 0.341 0.276 0.818
Se 0.984 0.384 0.855
Se 0.509 0.615 0.639
Se 0.821 0.058 0.014
Se 0.674 0.942 0.483
Se 0.324 0.047 0.520
Se 0.840 0.284 0.310
Se 0.152 0.725 0.681
O 0.316 0.453 0.349
O 0.353 0.889 0.971
O 0.631 0.602 0.269
O 0.867 0.395 0.228
O 0.191 0.047 0.126
O 0.482 0.772 0.198
O 0.024 0.704 0.305
O 0.476 0.296 0.194
O 0.639 0.614 0.035
O 0.778 0.940 0.089
O 0.182 0.549 0.147
O 0.051 0.726 0.075
O 0.650 0.119 0.017
O 0.683 0.558 0.636
O 0.950 0.274 0.938
O 0.215 0.056 0.890
O 0.521 0.720 0.789
O 0.811 0.443 0.862
O 0.359 0.373 0.973
O 0.805 0.960 0.860
O 0.970 0.286 0.702
O 0.109 0.609 0.757
O 0.512 0.215 0.813
O 0.382 0.395 0.743
O 0.978 0.783 0.680
O 0.014 0.226 0.305
O 0.302 0.932 0.598
O 0.539 0.721 0.552
O 0.855 0.386 0.462
O 0.150 0.105 0.529
O 0.689 0.035 0.639
O 0.141 0.628 0.528
O 0.306 0.947 0.367
O 0.443 0.274 0.423
O 0.844 0.879 0.478
O 0.717 0.061 0.410
Ba has 9 O at 2.73–3.05 Å; Sr has 8 or 9 O at 2.58–3.05 Å; Pb has 7 O at 2.53–2.78 Å; Se has 3 O at 1.69–1.71 Å.
By those neighbours, the Ba polyhedra share corners and edges with one another and form sheets; the Sr polyhedra share corners and edges with one another and form sheets; no two Pb share an anion; no two Se share an anion. All the bonds between cations and anions together form a three-dimensional network.

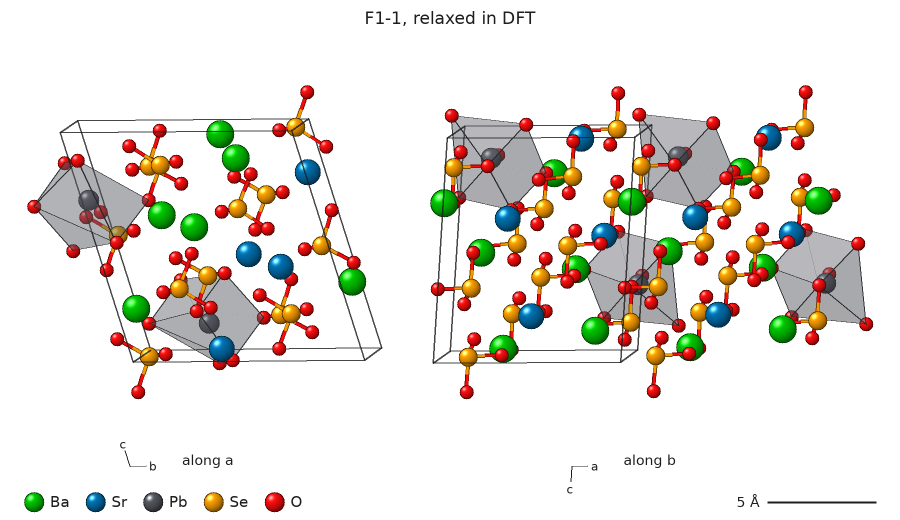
F1-1, relaxed in DFT, seen along a (left) and along b (right), with its conventional cell outlined. Polyhedra are drawn round Pb, and the bonds of Ba and Sr are left out.

Volume 16.17 Å³/atom. Energy 0.0 meV/atom above DFT's lowest, where the learned potential had 0.0 above its own lowest of these.
On the final k-mesh, 3×3×2, the largest force is 0.018 eV/Å.
The gap is 4.16 eV, and the smallest direct one 4.19 eV.
The valence top lies at k = (0.333, 0.000, 0.500) in the calculated cell's axes, and is 71% O p, 10% Pb s, 9% Se p, 4% Se s and 3% Se d. Its inverse masses along x, y and z are 0.08, 0.26 and 0.14 per electron mass.
The conduction bottom lies at k = (0.000, 0.000, 0.500) in the calculated cell's axes, and is 42% O p, 26% Se p, 14% Se d, 6% O s and 6% Pb p. Its inverse masses along x, y and z are 0.15, 0.33 and 0.16 per electron mass.
The relaxation and the bands in r²SCAN+rVV10 took 3697 s on 60 CPU cores (Intel(R) Xeon(R) Processor).
In our DFT code, on that code's own k-mesh, r²SCAN without rVV10 gives a gap of 4.19 eV and the hybrid with 28.9% exact exchange 6.35 eV. That share is 1/ε∞, with ε∞ = 3.45 from r²SCAN's linear response for this state. Adding the shift gives 6.32 eV.
The bands nearest the valence top, in eV from it:
Γ: -0.51 -0.49 -0.43 -0.30 -0.28 -0.24 -0.12 -0.10 4.27 4.31 4.33 4.46 4.66 4.71 4.88 4.99
X: -0.51 -0.49 -0.47 -0.46 -0.36 -0.24 -0.17 0.00 4.24 4.27 4.48 4.59 4.73 4.80 4.90 5.05
Y: -0.52 -0.49 -0.43 -0.43 -0.34 -0.23 -0.20 -0.02 4.16 4.23 4.49 4.57 4.78 4.81 4.90 4.93
Z: -0.53 -0.53 -0.41 -0.37 -0.19 -0.19 -0.12 -0.08 4.29 4.35 4.38 4.40 4.43 4.44 5.11 5.12
R_2: -0.54 -0.53 -0.40 -0.38 -0.26 -0.23 -0.13 -0.05 4.21 4.22 4.54 4.56 4.68 4.74 4.95 5.06
T_2: -0.52 -0.49 -0.44 -0.43 -0.31 -0.21 -0.12 -0.04 4.25 4.33 4.34 4.46 4.67 4.68 4.89 5.00
U_2: -0.52 -0.48 -0.37 -0.37 -0.25 -0.21 -0.18 -0.06 4.28 4.32 4.41 4.53 4.61 4.69 4.94 5.00
V_2: -0.53 -0.51 -0.47 -0.39 -0.34 -0.26 -0.19 0.00 4.21 4.45 4.47 4.50 4.61 4.71 4.76 4.91
0.2 of the way from Γ to X: -0.52 -0.48 -0.43 -0.33 -0.29 -0.23 -0.13 -0.09 4.25 4.31 4.37 4.47 4.65 4.73 4.88 4.99
0.4 of the way from Γ to X: -0.54 -0.47 -0.44 -0.37 -0.32 -0.20 -0.15 -0.06 4.23 4.30 4.43 4.51 4.64 4.75 4.88 5.00
0.6 of the way from Γ to X: -0.54 -0.47 -0.46 -0.40 -0.35 -0.19 -0.18 -0.03 4.23 4.29 4.46 4.60 4.62 4.78 4.88 5.02
0.8 of the way from Γ to X: -0.53 -0.48 -0.47 -0.44 -0.36 -0.22 -0.17 -0.01 4.24 4.28 4.47 4.60 4.70 4.80 4.88 5.04
0.2 of the way from Y to Γ: -0.54 -0.48 -0.44 -0.40 -0.34 -0.23 -0.20 -0.03 4.17 4.24 4.49 4.57 4.70 4.84 4.87 4.96
0.4 of the way from Y to Γ: -0.52 -0.49 -0.45 -0.36 -0.32 -0.23 -0.19 -0.04 4.17 4.25 4.48 4.58 4.60 4.81 4.87 4.98
0.6 of the way from Y to Γ: -0.51 -0.49 -0.44 -0.34 -0.30 -0.24 -0.17 -0.05 4.20 4.28 4.46 4.50 4.61 4.77 4.88 4.98
0.8 of the way from Y to Γ: -0.51 -0.49 -0.43 -0.32 -0.28 -0.24 -0.14 -0.08 4.23 4.30 4.38 4.47 4.64 4.73 4.88 4.99
0.2 of the way from Γ to Z: -0.56 -0.45 -0.41 -0.33 -0.30 -0.22 -0.12 -0.10 4.27 4.31 4.33 4.45 4.61 4.76 4.90 4.92
0.4 of the way from Γ to Z: -0.60 -0.43 -0.37 -0.35 -0.31 -0.19 -0.12 -0.09 4.26 4.33 4.34 4.43 4.55 4.74 4.87 4.96
0.6 of the way from Γ to Z: -0.61 -0.43 -0.41 -0.34 -0.27 -0.17 -0.12 -0.08 4.26 4.34 4.35 4.41 4.50 4.60 4.95 5.04
0.8 of the way from Γ to Z: -0.58 -0.48 -0.41 -0.36 -0.22 -0.17 -0.12 -0.08 4.28 4.35 4.37 4.39 4.44 4.50 5.04 5.13
0.2 of the way from R_2 to Γ: -0.54 -0.53 -0.41 -0.36 -0.27 -0.24 -0.13 -0.05 4.19 4.28 4.53 4.56 4.64 4.75 4.91 5.06
0.4 of the way from R_2 to Γ: -0.55 -0.50 -0.40 -0.32 -0.28 -0.26 -0.14 -0.05 4.20 4.35 4.48 4.54 4.58 4.75 4.85 5.02
0.6 of the way from R_2 to Γ: -0.61 -0.45 -0.40 -0.32 -0.28 -0.25 -0.15 -0.06 4.24 4.35 4.40 4.53 4.56 4.79 4.80 4.97
0.8 of the way from R_2 to Γ: -0.58 -0.44 -0.41 -0.33 -0.28 -0.24 -0.14 -0.08 4.28 4.30 4.35 4.49 4.62 4.75 4.87 4.96
0.2 of the way from Γ to T_2: -0.56 -0.44 -0.42 -0.33 -0.31 -0.21 -0.13 -0.08 4.23 4.31 4.38 4.46 4.63 4.72 4.90 4.96
0.4 of the way from Γ to T_2: -0.57 -0.42 -0.40 -0.38 -0.34 -0.19 -0.14 -0.06 4.19 4.30 4.43 4.48 4.59 4.72 4.86 4.99
0.6 of the way from Γ to T_2: -0.54 -0.46 -0.41 -0.37 -0.34 -0.19 -0.14 -0.04 4.19 4.30 4.45 4.47 4.58 4.71 4.83 5.07
0.8 of the way from Γ to T_2: -0.51 -0.48 -0.45 -0.39 -0.32 -0.20 -0.13 -0.04 4.22 4.30 4.41 4.46 4.63 4.71 4.85 5.07
0.2 of the way from U_2 to Γ: -0.54 -0.46 -0.37 -0.35 -0.25 -0.22 -0.18 -0.06 4.25 4.35 4.42 4.51 4.57 4.78 4.86 5.00
0.4 of the way from U_2 to Γ: -0.58 -0.45 -0.36 -0.32 -0.26 -0.24 -0.16 -0.07 4.24 4.33 4.45 4.53 4.56 4.71 4.94 4.98
0.6 of the way from U_2 to Γ: -0.62 -0.44 -0.35 -0.30 -0.28 -0.27 -0.14 -0.09 4.25 4.29 4.42 4.54 4.58 4.69 4.91 4.99
0.8 of the way from U_2 to Γ: -0.59 -0.45 -0.40 -0.31 -0.28 -0.25 -0.12 -0.10 4.26 4.30 4.37 4.47 4.61 4.80 4.87 4.92
0.2 of the way from Γ to V_2: -0.53 -0.48 -0.43 -0.33 -0.30 -0.23 -0.13 -0.08 4.20 4.30 4.41 4.49 4.64 4.77 4.91 4.98
0.4 of the way from Γ to V_2: -0.53 -0.47 -0.43 -0.41 -0.31 -0.21 -0.17 -0.04 4.16 4.30 4.41 4.62 4.69 4.83 4.91 4.97
0.6 of the way from Γ to V_2: -0.52 -0.50 -0.44 -0.44 -0.31 -0.22 -0.20 -0.02 4.16 4.33 4.41 4.64 4.72 4.82 4.86 4.97
0.8 of the way from Γ to V_2: -0.52 -0.51 -0.46 -0.41 -0.32 -0.25 -0.20 0.00 4.19 4.39 4.44 4.60 4.66 4.71 4.81 4.93
The density of states per eV and atom, smeared by 0.1 eV, against the energy in eV from the valence top. An orbital's share counts only what lies in the atoms' spheres. Energies with no states are left out. Columns: total, O p, Se p, Sr d, Ba d, Ba f, Pb s.
-7.0: 0.02 0.00 0.00 0.00 0.00 0.00 0.01
-6.8: 0.20 0.04 0.01 0.00 0.00 0.00 0.08
-6.6: 0.11 0.02 0.01 0.00 0.00 0.00 0.05
-6.0: 0.02 0.01 0.00 0.00 0.00 0.00 0.00
-5.8: 0.35 0.15 0.08 0.00 0.00 0.00 0.00
-5.6: 0.95 0.40 0.22 0.00 0.00 0.00 0.00
-5.4: 0.99 0.42 0.23 0.00 0.00 0.00 0.00
-5.2: 0.67 0.29 0.15 0.00 0.00 0.00 0.01
-5.0: 0.61 0.29 0.14 0.00 0.00 0.00 0.00
-4.8: 0.70 0.33 0.16 0.00 0.00 0.00 0.00
-4.6: 0.46 0.21 0.11 0.00 0.00 0.00 0.00
-4.4: 0.56 0.24 0.13 0.00 0.00 0.00 0.00
-4.2: 0.45 0.19 0.10 0.00 0.00 0.00 0.01
-4.0: 0.24 0.10 0.05 0.00 0.00 0.00 0.01
-3.8: 0.02 0.01 0.00 0.00 0.00 0.00 0.00
-3.0: 0.08 0.05 0.00 0.00 0.00 0.00 0.00
-2.8: 0.45 0.27 0.00 0.00 0.00 0.00 0.00
-2.6: 0.76 0.47 0.01 0.00 0.00 0.00 0.00
-2.4: 1.04 0.66 0.01 0.01 0.00 0.00 0.00
-2.2: 1.08 0.70 0.01 0.01 0.00 0.00 0.00
-2.0: 0.58 0.38 0.00 0.00 0.00 0.00 0.00
-1.8: 0.56 0.37 0.00 0.00 0.00 0.00 0.00
-1.6: 1.01 0.68 0.01 0.01 0.00 0.00 0.00
-1.4: 1.34 0.92 0.01 0.01 0.00 0.00 0.00
-1.2: 1.28 0.91 0.01 0.01 0.00 0.00 0.00
-1.0: 1.15 0.83 0.01 0.00 0.00 0.00 0.00
-0.8: 0.85 0.58 0.03 0.00 0.00 0.00 0.01
-0.6: 0.68 0.42 0.05 0.00 0.00 0.00 0.01
-0.4: 0.55 0.32 0.06 0.00 0.00 0.00 0.01
-0.2: 0.40 0.23 0.04 0.00 0.00 0.00 0.02
0.0: 0.18 0.10 0.01 0.00 0.00 0.00 0.02
0.2: 0.01 0.01 0.00 0.00 0.00 0.00 0.00
4.0: 0.02 0.00 0.00 0.00 0.00 0.00 0.00
4.2: 0.21 0.05 0.03 0.00 0.00 0.00 0.00
4.4: 0.32 0.07 0.05 0.00 0.00 0.00 0.00
4.6: 0.31 0.07 0.05 0.00 0.00 0.00 0.00
4.8: 0.26 0.05 0.04 0.00 0.00 0.00 0.00
5.0: 0.32 0.06 0.05 0.00 0.01 0.00 0.00
5.2: 0.34 0.06 0.06 0.00 0.01 0.00 0.00
5.4: 0.32 0.05 0.05 0.00 0.01 0.00 0.00
5.6: 0.42 0.07 0.06 0.01 0.01 0.00 0.00
5.8: 0.47 0.08 0.06 0.01 0.01 0.00 0.00
6.0: 0.47 0.08 0.07 0.01 0.02 0.00 0.00
6.2: 0.35 0.06 0.05 0.01 0.02 0.00 0.00
6.4: 0.40 0.07 0.05 0.01 0.02 0.00 0.00
6.6: 0.44 0.08 0.06 0.01 0.03 0.00 0.00
6.8: 0.47 0.08 0.07 0.02 0.03 0.00 0.00
7.0: 0.52 0.09 0.07 0.03 0.04 0.00 0.00
7.2: 0.56 0.09 0.07 0.03 0.05 0.00 0.00
7.4: 0.58 0.10 0.08 0.03 0.05 0.00 0.00
7.6: 0.49 0.08 0.06 0.04 0.04 0.00 0.00
7.8: 0.50 0.07 0.04 0.06 0.05 0.00 0.00
8.0: 0.50 0.07 0.04 0.05 0.06 0.00 0.00
8.2: 0.60 0.09 0.05 0.07 0.08 0.00 0.00
8.4: 0.82 0.11 0.07 0.12 0.11 0.01 0.00
8.6: 0.84 0.11 0.07 0.14 0.11 0.01 0.00
8.8: 0.67 0.08 0.05 0.13 0.09 0.01 0.00
9.0: 0.82 0.10 0.05 0.15 0.13 0.01 0.00
9.2: 0.87 0.11 0.05 0.14 0.15 0.01 0.00
9.4: 0.56 0.07 0.03 0.09 0.09 0.01 0.00
9.6: 0.48 0.06 0.02 0.05 0.09 0.01 0.00
9.8: 0.38 0.04 0.01 0.05 0.07 0.01 0.00
10.0: 0.56 0.06 0.02 0.15 0.06 0.01 0.00
10.2: 0.60 0.07 0.02 0.20 0.04 0.02 0.00
10.4: 0.50 0.06 0.01 0.16 0.03 0.02 0.00
10.6: 0.38 0.04 0.01 0.08 0.02 0.04 0.00
10.8: 0.56 0.05 0.02 0.05 0.02 0.13 0.00
11.0: 0.71 0.05 0.02 0.04 0.02 0.24 0.00
11.2: 0.92 0.04 0.02 0.03 0.02 0.44 0.00
11.4: 1.00 0.04 0.01 0.02 0.02 0.60 0.00

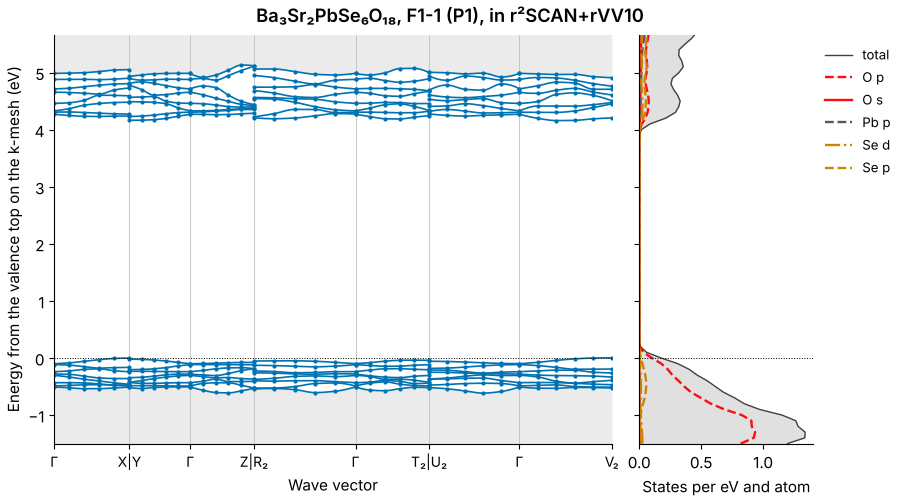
Bands and density of states of F1-1, in its cell of 60 atoms. The gap is 4.16 eV and indirect. The valence top lies at k = (0.33, 0.00, 0.50) in the calculated cell's axes with most weight on O p, and the conduction bottom at k = (0.00, 0.00, 0.50) in the calculated cell's axes with most on O p. Dots are calculated levels and lines join them in order of energy; only 16 bands round the valence top were kept, and any others lie in the grey areas.

F1-209, an ordering of polymorph F1, has 60 atoms in the cell that was calculated.
Its relaxation, from the learned potential's structure, with the volume in Å³/atom, the pressure in GPa, the largest force in eV/Å and the energy in meV/atom above the last step's:
16.094 +2.03 0.871 +12.43
15.774 +3.20 0.876 +13.45
16.097 +1.08 0.478 +3.64
16.118 +0.50 0.215 +1.13
16.181 -0.08 0.346 +0.97
16.198 -0.14 0.161 +0.41
16.191 +0.02 0.325 +0.74
16.192 +0.01 0.198 +0.45
16.181 +0.10 0.180 +0.63
16.190 +0.06 0.132 +0.44
16.192 +0.02 0.165 +0.47
16.193 0.00 0.171 +0.27
16.187 +0.08 0.121 +0.22
16.194 -0.05 0.081 +0.11
16.191 -0.04 0.109 +0.13
16.193 +0.01 0.061 +0.05
16.190 +0.02 0.069 +0.06
16.195 -0.05 0.065 +0.05
16.192 -0.04 0.038 0.00
Relaxed:
P1; a 8.688, b 10.701, c 11.091, α 107.1, β 92.5, γ 98.1
Ba 0.502 0.962 0.786
Ba 0.333 0.626 0.957
Ba 0.497 0.037 0.209
Ba 0.829 0.704 0.874
Ba 0.996 0.958 0.291
Ba 0.169 0.292 0.123
Sr 0.657 0.369 0.039
Sr 0.833 0.633 0.462
Sr 0.673 0.298 0.621
Sr 0.995 0.037 0.706
Pb 0.318 0.691 0.376
Pb 0.151 0.364 0.541
Se 0.007 0.609 0.151
Se 0.657 0.714 0.189
Se 0.173 0.943 0.976
Se 0.495 0.391 0.354
Se 0.347 0.281 0.811
Se 0.985 0.381 0.843
Se 0.507 0.609 0.643
Se 0.822 0.058 0.016
Se 0.678 0.951 0.486
Se 0.317 0.056 0.521
Se 0.842 0.281 0.313
Se 0.149 0.720 0.679
O 0.321 0.449 0.360
O 0.346 0.886 0.972
O 0.632 0.600 0.269
O 0.875 0.387 0.224
O 0.186 0.041 0.129
O 0.484 0.772 0.196
O 0.016 0.702 0.306
O 0.482 0.296 0.200
O 0.642 0.614 0.037
O 0.777 0.941 0.090
O 0.183 0.554 0.151
O 0.045 0.726 0.076
O 0.653 0.122 0.018
O 0.679 0.547 0.636
O 0.959 0.260 0.914
O 0.206 0.057 0.896
O 0.524 0.708 0.796
O 0.810 0.436 0.854
O 0.365 0.375 0.966
O 0.816 0.962 0.862
O 0.968 0.289 0.687
O 0.106 0.608 0.759
O 0.522 0.227 0.802
O 0.374 0.399 0.735
O 0.981 0.785 0.682
O 0.016 0.225 0.317
O 0.270 0.948 0.604
O 0.547 0.725 0.565
O 0.852 0.385 0.463
O 0.147 0.122 0.526
O 0.702 0.055 0.637
O 0.132 0.621 0.525
O 0.302 0.955 0.369
O 0.464 0.273 0.429
O 0.844 0.883 0.481
O 0.720 0.062 0.404
Ba has 9 O at 2.71–3.07 Å; Sr has 8 or 9 O at 2.58–3.14 Å (uncounted ones from 3.21); Pb has 7 O at 2.53–2.87 Å; Se has 3 O at 1.69–1.72 Å.
By those neighbours, the Ba polyhedra share corners and edges with one another and form sheets; the Sr polyhedra share corners and edges with one another and form sheets; the Pb polyhedra share edges with one another and form isolated groups; no two Se share an anion. All the bonds between cations and anions together form a three-dimensional network.

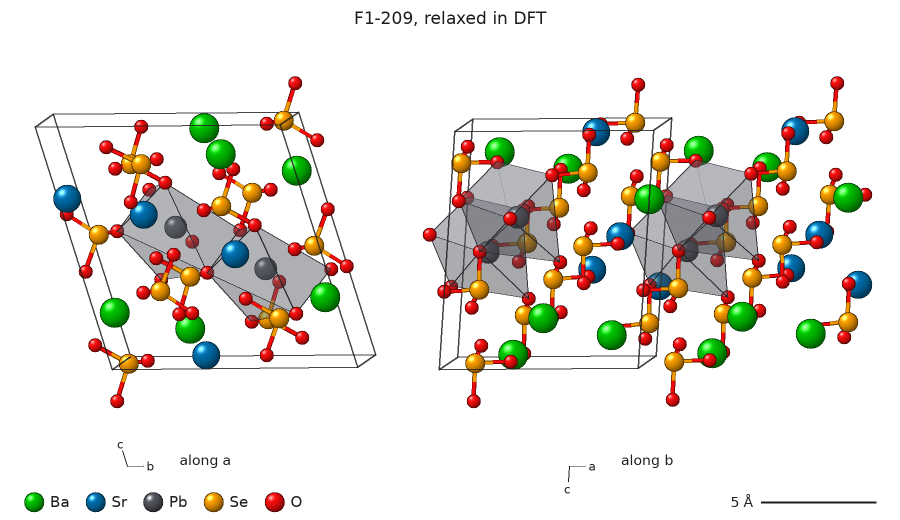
F1-209, relaxed in DFT, seen along a (left) and along b (right), with its conventional cell outlined. Polyhedra are drawn round Pb, and the bonds of Ba and Sr are left out.

Volume 16.19 Å³/atom. Energy +2.8 meV/atom above DFT's lowest, where the learned potential had +2.6 above its own lowest of these.
On the final k-mesh, 3×3×2, the largest force is 0.040 eV/Å.
The gap is 4.15 eV, and the smallest direct one 4.17 eV.
The valence top lies at k = (0.333, 0.000, 0.500) in the calculated cell's axes, and is 71% O p, 10% Se p, 9% Pb s, 4% Se s and 3% Se d. Its inverse masses along x, y and z are 0.07, 0.33 and 0.10 per electron mass.
The conduction bottom lies at k = (0.000, 0.000, 0.500) in the calculated cell's axes, and is 43% O p, 26% Se p, 14% Se d, 6% O s and 6% Pb p. Its inverse masses along x, y and z are 0.25, 0.44 and 0.21 per electron mass.
The relaxation and the bands in r²SCAN+rVV10 took 12235 s on 60 CPU cores (AMD EPYC).
In our DFT code, on that code's own k-mesh, r²SCAN without rVV10 gives a gap of 4.18 eV and the hybrid with 28.9% exact exchange 6.34 eV. That share is 1/ε∞, with ε∞ = 3.45 from r²SCAN's linear response for F1-1. Adding the shift gives 6.31 eV.
The density of states per eV and atom, smeared by 0.1 eV, against the energy in eV from the valence top. An orbital's share counts only what lies in the atoms' spheres. Energies with no states are left out. Columns: total, O p, Se p, Pb s, Ba d, Sr d.
-7.0: 0.02 0.00 0.00 0.01 0.00 0.00
-6.8: 0.22 0.04 0.01 0.09 0.00 0.00
-6.6: 0.09 0.02 0.01 0.04 0.00 0.00
-5.8: 0.25 0.11 0.06 0.00 0.00 0.00
-5.6: 0.98 0.41 0.22 0.00 0.00 0.00
-5.4: 1.04 0.44 0.24 0.00 0.00 0.00
-5.2: 0.66 0.28 0.15 0.00 0.00 0.00
-5.0: 0.60 0.28 0.14 0.00 0.00 0.00
-4.8: 0.69 0.33 0.16 0.00 0.00 0.00
-4.6: 0.45 0.21 0.10 0.00 0.00 0.00
-4.4: 0.57 0.24 0.13 0.00 0.00 0.00
-4.2: 0.56 0.24 0.13 0.01 0.00 0.00
-4.0: 0.19 0.08 0.04 0.01 0.00 0.00
-3.8: 0.01 0.01 0.00 0.00 0.00 0.00
-3.0: 0.06 0.04 0.00 0.00 0.00 0.00
-2.8: 0.43 0.26 0.00 0.00 0.00 0.00
-2.6: 0.76 0.46 0.01 0.00 0.00 0.00
-2.4: 0.99 0.63 0.01 0.00 0.00 0.01
-2.2: 1.09 0.71 0.01 0.00 0.00 0.01
-2.0: 0.65 0.43 0.00 0.00 0.00 0.00
-1.8: 0.53 0.35 0.00 0.00 0.00 0.00
-1.6: 0.95 0.64 0.01 0.00 0.00 0.01
-1.4: 1.33 0.92 0.01 0.00 0.00 0.01
-1.2: 1.27 0.90 0.01 0.00 0.00 0.01
-1.0: 1.23 0.89 0.01 0.01 0.00 0.00
-0.8: 0.82 0.56 0.03 0.01 0.00 0.00
-0.6: 0.70 0.43 0.05 0.01 0.00 0.00
-0.4: 0.63 0.37 0.06 0.01 0.00 0.00
-0.2: 0.39 0.23 0.04 0.01 0.00 0.00
0.0: 0.16 0.09 0.01 0.01 0.00 0.00
0.2: 0.01 0.01 0.00 0.00 0.00 0.00
4.0: 0.02 0.00 0.00 0.00 0.00 0.00
4.2: 0.22 0.05 0.03 0.00 0.00 0.00
4.4: 0.32 0.07 0.05 0.00 0.00 0.00
4.6: 0.28 0.06 0.05 0.00 0.00 0.00
4.8: 0.29 0.06 0.05 0.00 0.00 0.00
5.0: 0.33 0.06 0.05 0.00 0.00 0.00
5.2: 0.37 0.07 0.06 0.00 0.01 0.00
5.4: 0.37 0.07 0.05 0.00 0.01 0.01
5.6: 0.37 0.07 0.05 0.00 0.01 0.01
5.8: 0.42 0.07 0.06 0.00 0.01 0.01
6.0: 0.44 0.08 0.07 0.00 0.02 0.01
6.2: 0.36 0.06 0.05 0.00 0.01 0.01
6.4: 0.39 0.07 0.05 0.00 0.02 0.01
6.6: 0.47 0.08 0.07 0.00 0.02 0.02
6.8: 0.50 0.09 0.07 0.00 0.03 0.02
7.0: 0.51 0.09 0.07 0.00 0.04 0.03
7.2: 0.53 0.09 0.07 0.00 0.04 0.03
7.4: 0.52 0.09 0.07 0.00 0.04 0.04
7.6: 0.47 0.07 0.05 0.00 0.04 0.05
7.8: 0.50 0.07 0.04 0.00 0.05 0.05
8.0: 0.56 0.08 0.04 0.00 0.07 0.06
8.2: 0.66 0.09 0.05 0.00 0.08 0.09
8.4: 0.65 0.08 0.05 0.00 0.09 0.10

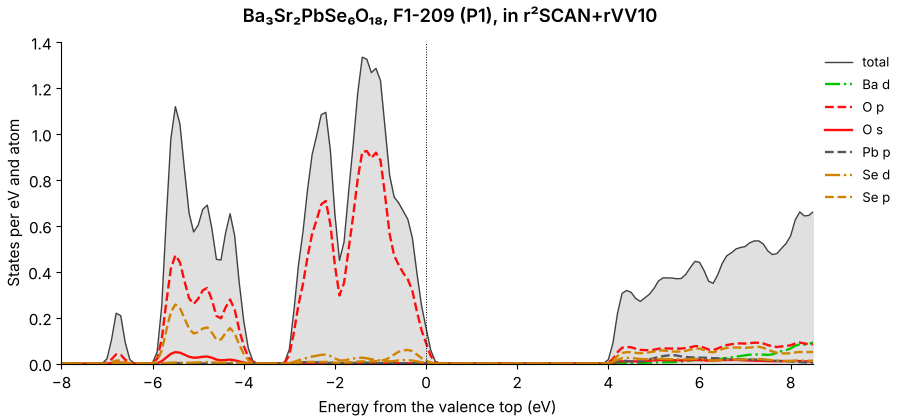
Density of states of F1-209, smeared by 0.1 eV. The gap on the k-mesh is 4.15 eV. The valence top has most weight on O p, and the conduction bottom on O p. No bands along a path were calculated for this cell of 60 atoms.

F1-24, an ordering of polymorph F1, has 60 atoms in the cell that was calculated.
Its relaxation, from the learned potential's structure, with the volume in Å³/atom, the pressure in GPa, the largest force in eV/Å and the energy in meV/atom above the last step's:
16.094 +2.03 0.882 +13.20
15.774 +3.20 0.882 +14.10
16.098 +1.15 0.494 +3.95
16.119 +0.56 0.293 +1.17
16.175 -0.10 0.265 +1.17
16.198 -0.12 0.489 +1.32
16.228 -0.39 0.397 +1.68
16.223 -0.21 0.362 +0.90
16.225 -0.26 0.179 +0.41
16.166 +0.12 0.164 +0.89
16.163 +0.13 0.139 +0.32
16.174 +0.09 0.143 +0.31
16.202 -0.12 0.135 +0.32
16.198 -0.07 0.262 +0.40
16.188 -0.04 0.125 +0.19
16.190 -0.03 0.076 +0.16
16.188 +0.01 0.076 +0.10
16.187 0.00 0.077 +0.11
16.191 -0.04 0.105 +0.09
16.187 -0.02 0.054 +0.08
16.186 0.00 0.032 0.00
Relaxed:
P1; a 8.680, b 10.696, c 11.106, α 107.2, β 92.5, γ 98.2
Ba 0.499 0.960 0.790
Ba 0.331 0.626 0.957
Ba 0.498 0.040 0.206
Ba 0.669 0.294 0.623
Ba 0.998 0.960 0.287
Ba 0.163 0.371 0.542
Sr 0.319 0.704 0.375
Sr 0.661 0.371 0.041
Sr 0.840 0.627 0.455
Sr 0.174 0.301 0.126
Pb 0.819 0.693 0.878
Pb 0.986 0.022 0.706
Se 0.008 0.610 0.151
Se 0.659 0.716 0.186
Se 0.170 0.948 0.978
Se 0.488 0.391 0.347
Se 0.344 0.278 0.817
Se 0.987 0.390 0.859
Se 0.513 0.612 0.644
Se 0.826 0.056 0.014
Se 0.676 0.942 0.480
Se 0.319 0.046 0.515
Se 0.842 0.285 0.309
Se 0.148 0.721 0.681
O 0.318 0.454 0.351
O 0.342 0.886 0.976
O 0.635 0.600 0.263
O 0.868 0.400 0.232
O 0.189 0.055 0.128
O 0.484 0.771 0.197
O 0.024 0.707 0.305
O 0.474 0.296 0.193
O 0.643 0.618 0.031
O 0.777 0.938 0.087
O 0.180 0.551 0.149
O 0.045 0.726 0.073
O 0.658 0.123 0.021
O 0.689 0.558 0.637
O 0.951 0.287 0.948
O 0.207 0.055 0.892
O 0.532 0.708 0.799
O 0.814 0.452 0.862
O 0.354 0.372 0.972
O 0.812 0.961 0.860
O 0.972 0.287 0.709
O 0.109 0.603 0.756
O 0.519 0.223 0.815
O 0.381 0.397 0.743
O 0.975 0.780 0.683
O 0.016 0.228 0.299
O 0.283 0.927 0.588
O 0.536 0.725 0.563
O 0.858 0.383 0.463
O 0.149 0.108 0.521
O 0.695 0.040 0.633
O 0.138 0.626 0.527
O 0.307 0.948 0.361
O 0.446 0.274 0.423
O 0.843 0.875 0.475
O 0.720 0.057 0.403
Ba has 9 O at 2.72–3.07 Å; Sr has 7 to 9 O at 2.58–2.96 Å; Pb has 7 or 8 O at 2.49–3.03 Å (uncounted ones from 3.05); Se has 3 O at 1.69–1.72 Å.
By those neighbours, the Ba polyhedra share corners and edges with one another and form a three-dimensional network; the Sr polyhedra share corners and edges with one another and form chains; the Pb polyhedra share edges with one another and form isolated groups; no two Se share an anion. All the bonds between cations and anions together form a three-dimensional network.

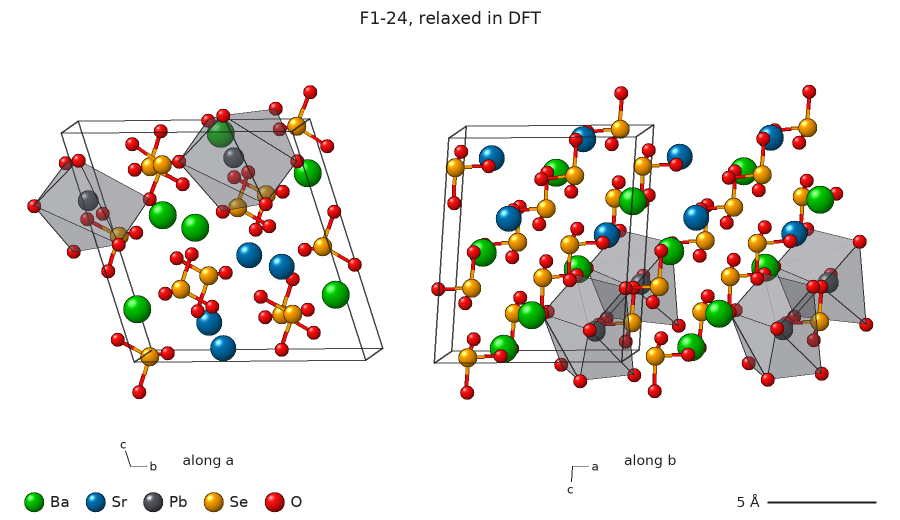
F1-24, relaxed in DFT, seen along a (left) and along b (right), with its conventional cell outlined. Polyhedra are drawn round Pb, and the bonds of Ba and Sr are left out.

Volume 16.19 Å³/atom. Energy +1.9 meV/atom above DFT's lowest, where the learned potential had +1.8 above its own lowest of these.
On the final k-mesh, 3×3×2, the largest force is 0.030 eV/Å.
The gap is 4.19 eV, and direct.
The valence top lies at k = (0.333, 0.000, 0.500) in the calculated cell's axes, and is 72% O p, 10% Se p, 9% Pb s, 4% Se s and 3% Se d. Its inverse masses along x, y and z are 0.09, 0.31 and 0.07 per electron mass.
The conduction bottom lies at k = (0.333, 0.000, 0.500) in the calculated cell's axes, and is 45% O p, 25% Se p, 14% Se d, 6% Pb p and 5% O s. Its inverse masses along x, y and z are -0.02, 0.16 and 0.20 per electron mass.
The relaxation and the bands in r²SCAN+rVV10 took 8790 s on 60 CPU cores (Intel(R) Xeon(R) Processor).
In our DFT code, on that code's own k-mesh, r²SCAN without rVV10 gives a gap of 4.21 eV and the hybrid with 28.9% exact exchange 6.36 eV. That share is 1/ε∞, with ε∞ = 3.45 from r²SCAN's linear response for F1-1. Adding the shift gives 6.35 eV.
The density of states per eV and atom, smeared by 0.1 eV, against the energy in eV from the valence top. An orbital's share counts only what lies in the atoms' spheres. Energies with no states are left out. Columns: total, O p, Se p, Sr d, Ba d, Pb s.
-7.0: 0.03 0.01 0.00 0.00 0.00 0.01
-6.8: 0.21 0.04 0.01 0.00 0.00 0.09
-6.6: 0.09 0.02 0.01 0.00 0.00 0.03
-5.8: 0.23 0.10 0.05 0.00 0.00 0.00
-5.6: 0.94 0.39 0.21 0.00 0.00 0.00
-5.4: 1.05 0.44 0.24 0.00 0.00 0.01
-5.2: 0.68 0.29 0.16 0.00 0.00 0.01
-5.0: 0.60 0.28 0.14 0.00 0.00 0.00
-4.8: 0.70 0.33 0.16 0.00 0.00 0.00
-4.6: 0.47 0.21 0.11 0.00 0.00 0.00
-4.4: 0.57 0.24 0.13 0.00 0.00 0.00
-4.2: 0.57 0.24 0.13 0.00 0.00 0.01
-4.0: 0.19 0.08 0.04 0.00 0.00 0.01
-3.8: 0.02 0.01 0.00 0.00 0.00 0.00
-3.0: 0.04 0.03 0.00 0.00 0.00 0.00
-2.8: 0.42 0.25 0.00 0.00 0.00 0.00
-2.6: 0.73 0.45 0.01 0.00 0.00 0.00
-2.4: 0.97 0.61 0.01 0.01 0.00 0.00
-2.2: 1.11 0.72 0.01 0.01 0.00 0.00
-2.0: 0.69 0.45 0.00 0.00 0.00 0.00
-1.8: 0.49 0.33 0.00 0.00 0.00 0.00
-1.6: 0.96 0.65 0.01 0.01 0.00 0.00
-1.4: 1.30 0.90 0.01 0.01 0.00 0.00
-1.2: 1.28 0.90 0.01 0.01 0.00 0.00
-1.0: 1.25 0.90 0.01 0.00 0.00 0.01
-0.8: 0.84 0.58 0.02 0.00 0.00 0.01
-0.6: 0.71 0.44 0.05 0.00 0.00 0.01
-0.4: 0.63 0.37 0.06 0.00 0.00 0.01
-0.2: 0.41 0.24 0.04 0.00 0.00 0.01
0.0: 0.16 0.09 0.01 0.00 0.00 0.01
0.2: 0.01 0.01 0.00 0.00 0.00 0.00
4.0: 0.01 0.00 0.00 0.00 0.00 0.00
4.2: 0.19 0.04 0.03 0.00 0.00 0.00
4.4: 0.32 0.07 0.05 0.00 0.00 0.00
4.6: 0.29 0.07 0.05 0.00 0.00 0.00
4.8: 0.30 0.06 0.05 0.00 0.00 0.00
5.0: 0.34 0.06 0.05 0.00 0.00 0.00
5.2: 0.37 0.07 0.06 0.00 0.01 0.00
5.4: 0.35 0.06 0.05 0.00 0.01 0.00
5.6: 0.35 0.06 0.05 0.01 0.01 0.00
5.8: 0.40 0.07 0.06 0.01 0.01 0.00
6.0: 0.45 0.08 0.07 0.01 0.02 0.00
6.2: 0.40 0.07 0.06 0.01 0.02 0.00
6.4: 0.39 0.06 0.05 0.01 0.02 0.00
6.6: 0.45 0.08 0.06 0.01 0.03 0.00
6.8: 0.47 0.08 0.07 0.02 0.03 0.00
7.0: 0.51 0.09 0.07 0.03 0.03 0.00
7.2: 0.54 0.09 0.07 0.03 0.04 0.00
7.4: 0.54 0.09 0.07 0.04 0.04 0.00
7.6: 0.48 0.08 0.05 0.05 0.04 0.00
7.8: 0.47 0.07 0.04 0.05 0.05 0.00
8.0: 0.57 0.08 0.05 0.07 0.07 0.00
8.2: 0.65 0.09 0.05 0.09 0.08 0.00
8.4: 0.64 0.09 0.05 0.09 0.09 0.00
8.6: 0.64 0.08 0.05 0.10 0.09 0.00

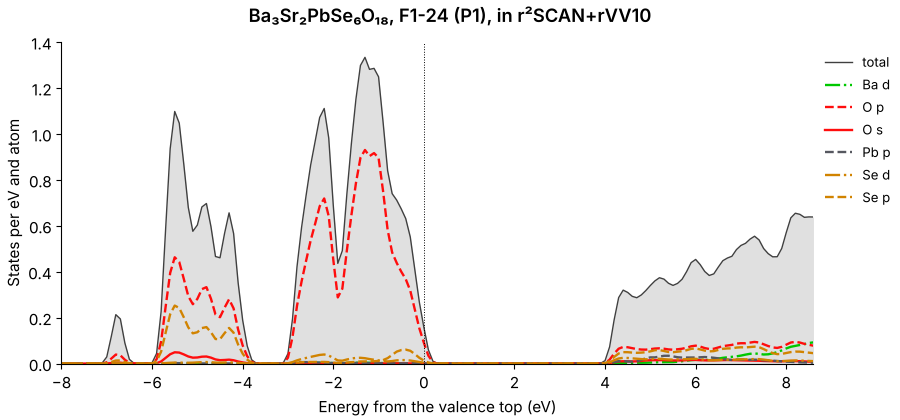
Density of states of F1-24, smeared by 0.1 eV. The gap on the k-mesh is 4.19 eV. The valence top has most weight on O p, and the conduction bottom on O p. No bands along a path were calculated for this cell of 60 atoms.

F1-SQS, a special quasirandom structure of polymorph F1, has 60 atoms in the cell that was calculated.
Its relaxation, from the learned potential's structure, with the volume in Å³/atom, the pressure in GPa, the largest force in eV/Å and the energy in meV/atom above the last step's:
16.107 +1.73 0.660 +1.85
16.430 +0.71 0.648 +2.46
16.204 -0.07 0.061 +0.17
16.199 -0.14 0.130 +0.29
16.203 +0.01 0.030 0.00
Relaxed:
P1; a 8.694, b 10.704, c 11.086, α 107.1, β 92.5, γ 98.1
Ba 0.666 0.372 0.037
Ba 0.338 0.629 0.954
Ba 0.496 0.036 0.209
Ba 0.666 0.295 0.621
Ba 0.998 0.958 0.293
Ba 0.167 0.294 0.122
Sr 0.318 0.700 0.374
Sr 0.503 0.961 0.789
Sr 0.842 0.629 0.458
Sr 0.828 0.703 0.870
Pb 0.163 0.358 0.541
Pb 0.986 0.025 0.710
Se 0.009 0.611 0.146
Se 0.660 0.719 0.188
Se 0.173 0.944 0.976
Se 0.488 0.390 0.352
Se 0.337 0.274 0.810
Se 0.991 0.390 0.844
Se 0.511 0.619 0.645
Se 0.818 0.050 0.012
Se 0.674 0.942 0.486
Se 0.324 0.050 0.521
Se 0.848 0.281 0.315
Se 0.150 0.723 0.682
O 0.321 0.455 0.355
O 0.349 0.890 0.967
O 0.639 0.600 0.262
O 0.889 0.387 0.229
O 0.188 0.039 0.130
O 0.483 0.771 0.199
O 0.021 0.705 0.301
O 0.478 0.291 0.199
O 0.648 0.629 0.032
O 0.782 0.936 0.090
O 0.186 0.559 0.144
O 0.037 0.727 0.068
O 0.644 0.105 0.011
O 0.687 0.566 0.636
O 0.945 0.276 0.922
O 0.202 0.061 0.899
O 0.534 0.721 0.798
O 0.822 0.456 0.849
O 0.356 0.375 0.962
O 0.809 0.950 0.859
O 0.978 0.293 0.690
O 0.108 0.612 0.763
O 0.506 0.209 0.804
O 0.380 0.389 0.731
O 0.978 0.785 0.688
O 0.020 0.222 0.321
O 0.288 0.943 0.606
O 0.529 0.731 0.563
O 0.856 0.387 0.464
O 0.156 0.117 0.525
O 0.690 0.037 0.640
O 0.134 0.627 0.528
O 0.304 0.945 0.370
O 0.443 0.272 0.427
O 0.843 0.877 0.481
O 0.717 0.058 0.410
Ba has 9 O at 2.71–3.13 Å; Sr has 7 to 9 O at 2.57–3.01 Å; Pb has 7 or 8 O at 2.50–2.98 Å (uncounted ones from 3.06); Se has 3 O at 1.69–1.72 Å.
By those neighbours, the Ba polyhedra share corners and edges with one another and form a three-dimensional network; the Sr polyhedra share corners and edges with one another and form chains; the Pb polyhedra share edges with one another and form isolated groups; no two Se share an anion. All the bonds between cations and anions together form a three-dimensional network.

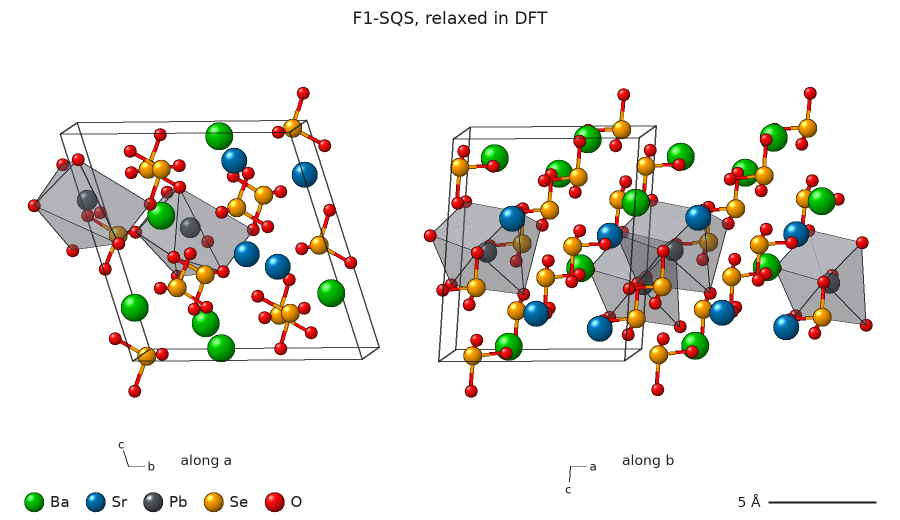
F1-SQS, relaxed in DFT, seen along a (left) and along b (right), with its conventional cell outlined. Polyhedra are drawn round Pb, and the bonds of Ba and Sr are left out.

Volume 16.20 Å³/atom. Energy +2.5 meV/atom above DFT's lowest, where the learned potential had +2.2 above its own lowest of these.
On the final k-mesh, 3×3×2, the largest force is 0.030 eV/Å.
The gap is 4.18 eV, and the smallest direct one 4.19 eV.
The valence top lies at k = (0.333, 0.000, 0.500) in the calculated cell's axes, and is 71% O p, 10% Se p, 9% Pb s, 4% Se s and 3% Se d. Its inverse masses along x, y and z are 0.12, 0.34 and 0.12 per electron mass.
The conduction bottom lies at k = (0.000, 0.000, 0.500) in the calculated cell's axes, and is 43% O p, 26% Se p, 14% Se d, 6% O s and 5% Pb p. Its inverse masses along x, y and z are 0.16, 0.41 and 0.22 per electron mass.
The relaxation and the bands in r²SCAN+rVV10 took 3779 s on 60 CPU cores (Intel(R) Xeon(R) Processor).
In our DFT code, on that code's own k-mesh, r²SCAN without rVV10 gives a gap of 4.22 eV and the hybrid with 28.9% exact exchange 6.37 eV. That share is 1/ε∞, with ε∞ = 3.45 from r²SCAN's linear response for F1-1. Adding the shift gives 6.34 eV.
The density of states per eV and atom, smeared by 0.1 eV, against the energy in eV from the valence top. An orbital's share counts only what lies in the atoms' spheres. Energies with no states are left out. Columns: total, O s, O p, Se p, Sr d, Ba d, Pb s.
-7.0: 0.04 0.00 0.01 0.00 0.00 0.00 0.02
-6.8: 0.22 0.00 0.04 0.01 0.00 0.00 0.08
-6.6: 0.07 0.00 0.01 0.01 0.00 0.00 0.03
-5.8: 0.25 0.01 0.10 0.06 0.00 0.00 0.00
-5.6: 0.97 0.04 0.41 0.22 0.00 0.00 0.00
-5.4: 1.06 0.05 0.45 0.25 0.00 0.00 0.01
-5.2: 0.64 0.03 0.28 0.15 0.00 0.00 0.00
-5.0: 0.61 0.03 0.28 0.14 0.00 0.00 0.00
-4.8: 0.71 0.03 0.34 0.16 0.00 0.00 0.01
-4.6: 0.45 0.02 0.21 0.10 0.00 0.00 0.01
-4.4: 0.56 0.02 0.24 0.13 0.00 0.00 0.01
-4.2: 0.56 0.01 0.24 0.13 0.00 0.00 0.01
-4.0: 0.17 0.00 0.07 0.04 0.00 0.00 0.01
-3.8: 0.01 0.00 0.00 0.00 0.00 0.00 0.00
-3.0: 0.07 0.00 0.04 0.00 0.00 0.00 0.00
-2.8: 0.43 0.00 0.26 0.00 0.00 0.00 0.00
-2.6: 0.75 0.00 0.46 0.01 0.00 0.00 0.00
-2.4: 1.01 0.00 0.64 0.01 0.01 0.00 0.00
-2.2: 1.06 0.00 0.69 0.01 0.01 0.00 0.00
-2.0: 0.66 0.00 0.44 0.00 0.00 0.00 0.00
-1.8: 0.53 0.00 0.35 0.00 0.00 0.00 0.00
-1.6: 1.00 0.00 0.68 0.01 0.01 0.00 0.00
-1.4: 1.30 0.00 0.90 0.01 0.01 0.00 0.00
-1.2: 1.26 0.00 0.89 0.01 0.01 0.00 0.00
-1.0: 1.22 0.00 0.87 0.01 0.00 0.00 0.01
-0.8: 0.84 0.00 0.58 0.03 0.00 0.00 0.01
-0.6: 0.71 0.00 0.43 0.05 0.00 0.00 0.01
-0.4: 0.59 0.00 0.35 0.06 0.00 0.00 0.01
-0.2: 0.40 0.00 0.23 0.04 0.00 0.00 0.01
0.0: 0.16 0.00 0.09 0.01 0.00 0.00 0.01
0.2: 0.01 0.00 0.01 0.00 0.00 0.00 0.00
4.0: 0.01 0.00 0.00 0.00 0.00 0.00 0.00
4.2: 0.19 0.01 0.04 0.03 0.00 0.00 0.00
4.4: 0.32 0.01 0.07 0.05 0.00 0.00 0.00
4.6: 0.30 0.01 0.07 0.05 0.00 0.00 0.00
4.8: 0.28 0.01 0.06 0.05 0.00 0.00 0.00
5.0: 0.33 0.01 0.06 0.05 0.00 0.00 0.00
5.2: 0.36 0.02 0.06 0.06 0.00 0.01 0.00
5.4: 0.34 0.01 0.06 0.05 0.00 0.01 0.00
5.6: 0.38 0.01 0.07 0.05 0.01 0.01 0.00
5.8: 0.42 0.02 0.07 0.06 0.01 0.01 0.00
6.0: 0.45 0.02 0.08 0.07 0.01 0.02 0.00
6.2: 0.40 0.01 0.07 0.06 0.01 0.01 0.00
6.4: 0.41 0.01 0.07 0.06 0.01 0.02 0.00
6.6: 0.47 0.02 0.08 0.07 0.02 0.03 0.00
6.8: 0.52 0.02 0.09 0.07 0.02 0.03 0.00
7.0: 0.51 0.01 0.09 0.07 0.02 0.04 0.00
7.2: 0.50 0.01 0.09 0.07 0.03 0.04 0.00
7.4: 0.50 0.01 0.09 0.07 0.04 0.04 0.00
7.6: 0.46 0.01 0.07 0.05 0.05 0.04 0.00
7.8: 0.55 0.01 0.08 0.05 0.07 0.06 0.00
8.0: 0.60 0.01 0.09 0.05 0.07 0.07 0.00
8.2: 0.66 0.01 0.09 0.05 0.09 0.08 0.00
8.4: 0.67 0.01 0.09 0.05 0.10 0.09 0.00

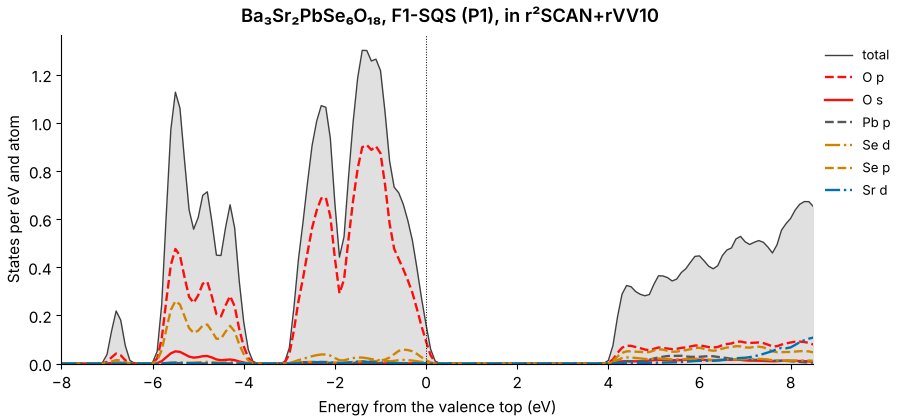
Density of states of F1-SQS, smeared by 0.1 eV. The gap on the k-mesh is 4.18 eV. The valence top has most weight on O p, and the conduction bottom on O p. No bands along a path were calculated for this cell of 60 atoms.

F2-1, one ordering of polymorph F2, has 60 atoms in the cell that was calculated.
Its relaxation, from the learned potential's structure, with the volume in Å³/atom, the pressure in GPa, the largest force in eV/Å and the energy in meV/atom above the last step's:
16.246 +1.72 0.684 +1.89
16.573 +0.72 0.669 +2.48
16.349 -0.09 0.081 +0.19
16.330 -0.22 0.349 +0.70
16.338 +0.03 0.073 +0.06
16.336 +0.04 0.085 +0.04
16.341 -0.03 0.028 0.00
Relaxed:
P1; a 8.909, b 10.644, c 10.749, α 104.2, β 93.7, γ 95.0
Ba 0.932 0.866 0.774
Ba 0.427 0.811 0.849
Ba 0.241 0.544 0.454
Ba 0.746 0.473 0.525
Ba 0.252 0.470 0.027
Ba 0.739 0.533 0.953
Sr 0.919 0.803 0.348
Sr 0.420 0.858 0.258
Sr 0.568 0.205 0.131
Sr 0.096 0.135 0.197
Pb 0.590 0.128 0.723
Pb 0.042 0.209 0.612
Se 0.596 0.788 0.557
Se 0.749 0.105 0.384
Se 0.576 0.564 0.256
Se 0.755 0.902 0.086
Se 0.917 0.442 0.224
Se 0.094 0.779 0.059
Se 0.907 0.230 0.924
Se 0.073 0.558 0.752
Se 0.269 0.112 0.900
Se 0.419 0.435 0.724
Se 0.234 0.947 0.530
Se 0.395 0.222 0.424
O 0.382 0.105 0.281
O 0.946 0.564 0.362
O 0.578 0.951 0.103
O 0.550 0.443 0.117
O 0.928 0.064 0.364
O 0.661 0.968 0.412
O 0.779 0.213 0.533
O 0.666 0.690 0.207
O 0.191 0.976 0.937
O 0.770 0.739 0.526
O 0.160 0.682 0.702
O 0.399 0.613 0.268
O 0.728 0.789 0.941
O 0.277 0.221 0.047
O 0.896 0.603 0.767
O 0.882 0.119 0.778
O 0.274 0.737 0.044
O 0.008 0.652 0.107
O 0.118 0.897 0.200
O 0.978 0.366 0.882
O 0.515 0.657 0.603
O 0.092 0.388 0.214
O 0.481 0.352 0.379
O 0.723 0.259 0.943
O 0.043 0.439 0.609
O 0.644 0.899 0.703
O 0.213 0.259 0.430
O 0.232 0.798 0.424
O 0.597 0.391 0.713
O 0.324 0.312 0.773
O 0.442 0.556 0.864
O 0.339 0.938 0.663
O 0.816 0.322 0.273
O 0.458 0.087 0.903
O 0.852 0.030 0.048
O 0.052 0.940 0.571
Ba has 9 or 10 O at 2.71–3.20 Å; Sr has 7 to 9 O at 2.55–3.03 Å (uncounted ones from 3.10); Pb has 6 or 7 O at 2.43–2.93 Å (uncounted ones from 2.98); Se has 3 O at 1.68–1.72 Å.
By those neighbours, the Ba polyhedra share corners and edges with one another and form sheets; the Sr polyhedra share edges with one another and form chains; the Pb polyhedra share corners with one another and form isolated groups; no two Se share an anion. All the bonds between cations and anions together form a three-dimensional network.

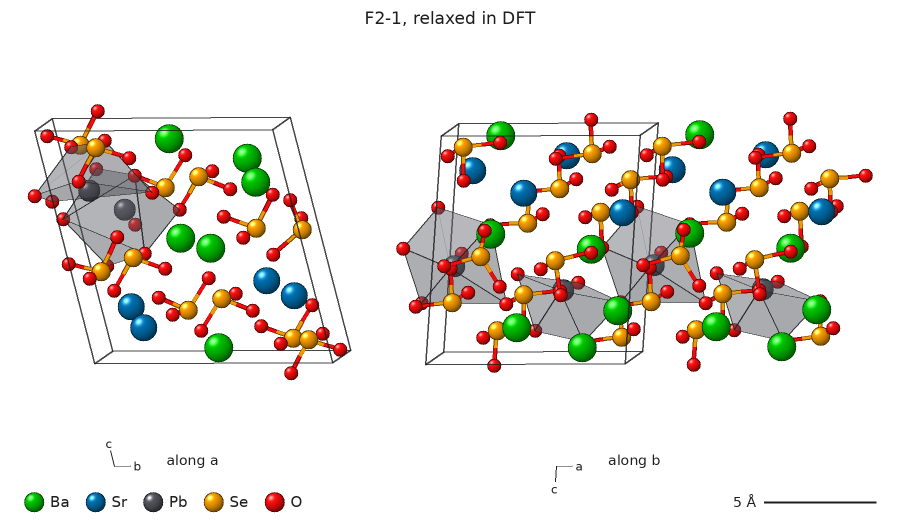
F2-1, relaxed in DFT, seen along a (left) and along b (right), with its conventional cell outlined. Polyhedra are drawn round Pb, and the bonds of Ba and Sr are left out.

Volume 16.34 Å³/atom. Energy +9.3 meV/atom above DFT's lowest, where the learned potential had +8.8 above its own lowest of these.
On the final k-mesh, 3×3×3, the largest force is 0.027 eV/Å.
The gap is 4.14 eV, and the smallest direct one 4.17 eV.
The valence top lies at k = (0.333, 0.000, 0.000) in the calculated cell's axes, and is 72% O p, 11% Se p, 8% Pb s, 4% Se s and 3% Se d. Its inverse masses along x, y and z are 0.08, 0.17 and 0.34 per electron mass.
The conduction bottom lies at k = (-0.333, 0.333, 0.000) in the calculated cell's axes, and is 38% O p, 26% Se p, 12% Se d, 11% Pb p and 6% O s. Its inverse masses along x, y and z are 0.40, 0.39 and 0.12 per electron mass.
The relaxation and the bands in r²SCAN+rVV10 took 85.02 CPU core-hours.
In our DFT code, on that code's own k-mesh, r²SCAN without rVV10 gives a gap of 4.17 eV and the hybrid with 28.9% exact exchange 6.31 eV. That share is 1/ε∞, with ε∞ = 3.45 from r²SCAN's linear response for F1-1, since this one's own ε∞ wasn't calculated. Adding the shift gives 6.29 eV.
The density of states per eV and atom, smeared by 0.1 eV, against the energy in eV from the valence top. An orbital's share counts only what lies in the atoms' spheres. Energies with no states are left out. Columns: total, O p, Se p.
-7.2: 0.02 0.00 0.00
-7.0: 0.12 0.02 0.01
-6.8: 0.12 0.02 0.01
-6.6: 0.08 0.01 0.00
-6.0: 0.01 0.00 0.00
-5.8: 0.25 0.11 0.06
-5.6: 0.90 0.38 0.21
-5.4: 0.99 0.42 0.23
-5.2: 0.69 0.30 0.16
-5.0: 0.68 0.32 0.16
-4.8: 0.74 0.35 0.17
-4.6: 0.46 0.21 0.11
-4.4: 0.56 0.24 0.13
-4.2: 0.47 0.20 0.11
-4.0: 0.22 0.09 0.05
-3.8: 0.03 0.01 0.01
-3.0: 0.08 0.05 0.00
-2.8: 0.39 0.23 0.00
-2.6: 0.72 0.44 0.01
-2.4: 1.02 0.65 0.01
-2.2: 1.03 0.67 0.01
-2.0: 0.74 0.48 0.00
-1.8: 0.58 0.38 0.00
-1.6: 0.98 0.66 0.01
-1.4: 1.18 0.81 0.01
-1.2: 1.24 0.87 0.01
-1.0: 1.20 0.85 0.01
-0.8: 0.92 0.63 0.03
-0.6: 0.69 0.44 0.04
-0.4: 0.57 0.34 0.05
-0.2: 0.48 0.27 0.05
0.0: 0.19 0.11 0.02
0.2: 0.01 0.00 0.00
4.0: 0.04 0.01 0.00
4.2: 0.24 0.05 0.03
4.4: 0.30 0.06 0.04
4.6: 0.31 0.07 0.05
4.8: 0.28 0.06 0.04
5.0: 0.31 0.06 0.05
5.2: 0.34 0.06 0.06
5.4: 0.36 0.06 0.06
5.6: 0.38 0.06 0.06
5.8: 0.45 0.07 0.07
6.0: 0.45 0.07 0.07

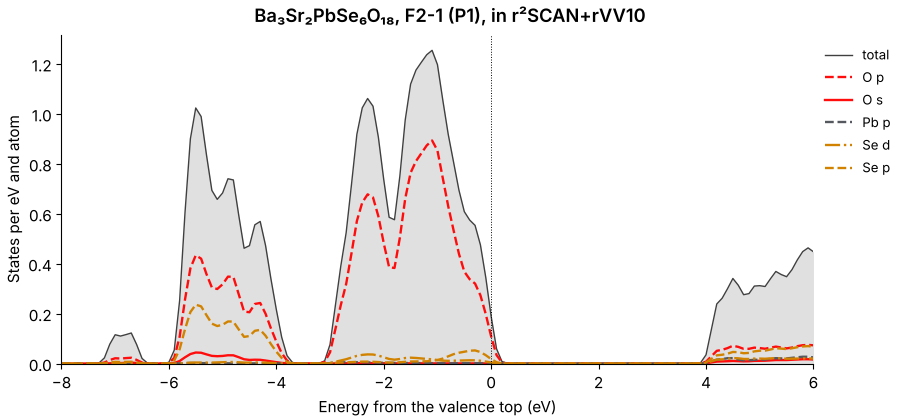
Density of states of F2-1, smeared by 0.1 eV. The gap on the k-mesh is 4.14 eV. The valence top has most weight on O p, and the conduction bottom on O p. No bands along a path were calculated for this cell of 60 atoms.

F2-332, an ordering of polymorph F2, has 60 atoms in the cell that was calculated.
Its relaxation, from the learned potential's structure, with the volume in Å³/atom, the pressure in GPa, the largest force in eV/Å and the energy in meV/atom above the last step's:
16.248 +2.03 1.169 +14.03
15.933 +3.12 1.154 +14.65
16.245 +1.37 0.703 +6.08
16.255 +0.60 0.391 +1.92
16.285 +0.09 0.460 +1.18
16.327 -0.17 0.355 +1.04
16.342 -0.14 0.173 +0.41
16.306 +0.09 0.208 +0.56
16.297 +0.10 0.190 +0.48
16.315 -0.05 0.312 +0.54
16.300 +0.08 0.251 +0.49
16.298 +0.09 0.216 +0.40
16.315 +0.04 0.230 +0.33
16.331 -0.10 0.224 +0.49
16.319 -0.04 0.197 +0.30
16.318 +0.01 0.261 +0.35
16.310 +0.03 0.222 +0.39
16.328 -0.03 0.170 +0.19
16.308 +0.05 0.254 +0.33
16.318 +0.01 0.091 +0.10
16.313 +0.02 0.101 +0.13
16.326 -0.02 0.082 +0.04
16.323 -0.02 0.084 +0.04
16.317 -0.03 0.045 +0.02
16.313 0.00 0.041 +0.02
16.312 +0.02 0.053 +0.01
16.319 -0.03 0.038 0.00
Relaxed:
P1; a 8.912, b 10.660, c 10.708, α 104.0, β 93.8, γ 95.0
Ba 0.928 0.866 0.776
Ba 0.425 0.814 0.849
Ba 0.748 0.473 0.523
Ba 0.251 0.470 0.027
Ba 0.741 0.535 0.953
Ba 0.588 0.135 0.705
Sr 0.420 0.856 0.260
Sr 0.571 0.206 0.131
Sr 0.096 0.133 0.199
Sr 0.238 0.548 0.453
Pb 0.911 0.795 0.355
Pb 0.051 0.217 0.618
Se 0.589 0.781 0.551
Se 0.748 0.111 0.389
Se 0.569 0.560 0.256
Se 0.756 0.901 0.088
Se 0.924 0.446 0.229
Se 0.098 0.779 0.059
Se 0.912 0.231 0.925
Se 0.078 0.560 0.748
Se 0.268 0.113 0.905
Se 0.419 0.440 0.721
Se 0.227 0.939 0.526
Se 0.395 0.223 0.422
O 0.379 0.104 0.282
O 0.957 0.566 0.370
O 0.580 0.952 0.110
O 0.548 0.442 0.115
O 0.924 0.065 0.366
O 0.651 0.984 0.429
O 0.785 0.221 0.538
O 0.648 0.691 0.207
O 0.184 0.978 0.940
O 0.765 0.732 0.521
O 0.163 0.682 0.693
O 0.390 0.602 0.273
O 0.725 0.790 0.943
O 0.276 0.223 0.052
O 0.900 0.603 0.764
O 0.888 0.117 0.780
O 0.278 0.737 0.043
O 0.013 0.646 0.100
O 0.124 0.894 0.202
O 0.985 0.362 0.873
O 0.502 0.647 0.589
O 0.097 0.391 0.220
O 0.486 0.349 0.377
O 0.733 0.268 0.949
O 0.052 0.440 0.605
O 0.637 0.885 0.698
O 0.216 0.267 0.431
O 0.240 0.789 0.429
O 0.599 0.397 0.710
O 0.330 0.311 0.764
O 0.442 0.557 0.863
O 0.334 0.947 0.663
O 0.819 0.327 0.276
O 0.454 0.085 0.908
O 0.851 0.030 0.050
O 0.045 0.924 0.566
Ba has 9 or 10 O at 2.69–3.18 Å; Sr has 8 O at 2.52–3.05 Å; Pb has 6 O at 2.41–2.89 Å (uncounted ones from 2.93); Se has 3 O at 1.68–1.73 Å.
By those neighbours, the Ba polyhedra share corners, edges and faces with one another and form sheets; the Sr polyhedra share edges with one another and form chains; the Pb polyhedra share corners with one another and form isolated groups; no two Se share an anion. All the bonds between cations and anions together form a three-dimensional network.

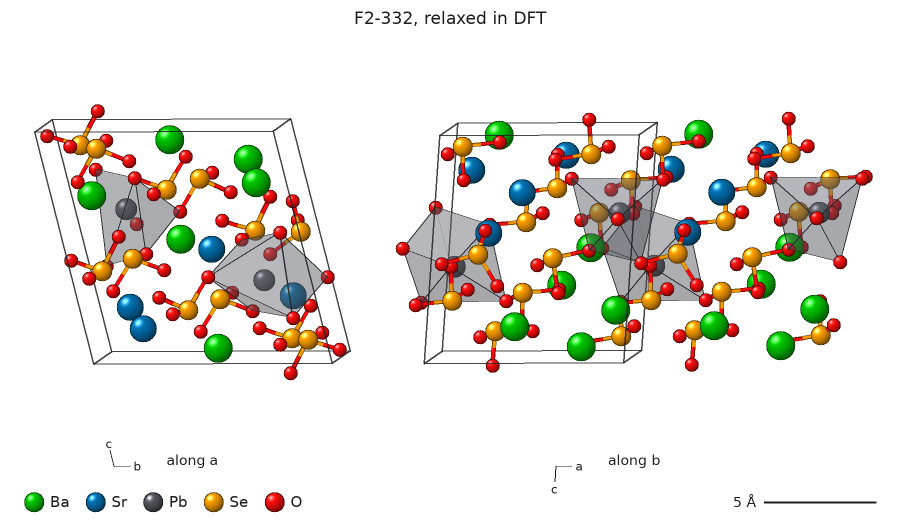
F2-332, relaxed in DFT, seen along a (left) and along b (right), with its conventional cell outlined. Polyhedra are drawn round Pb, and the bonds of Ba and Sr are left out.

Volume 16.32 Å³/atom. Energy +12.9 meV/atom above DFT's lowest, where the learned potential had +12.9 above its own lowest of these.
On the final k-mesh, 3×3×3, the largest force is 0.038 eV/Å.
The gap is 4.09 eV, and the smallest direct one 4.10 eV.
The valence top lies at k = (0.000, 0.000, 0.000) in the calculated cell's axes, and is 73% O p, 13% Se p, 5% Se s, 4% Pb s and 3% Se d. Its inverse masses along x, y and z are 0.04, 0.41 and 0.19 per electron mass.
The conduction bottom lies at k = (-0.333, 0.333, 0.333) in the calculated cell's axes, and is 35% O p, 27% Se p, 12% Se d, 11% Pb p and 7% O s. Its inverse masses along x, y and z are 0.47, 0.59 and 0.47 per electron mass.
The relaxation and the bands in r²SCAN+rVV10 took 16648 s on 60 CPU cores (Intel(R) Xeon(R) Processor).
In our DFT code, on that code's own k-mesh, r²SCAN without rVV10 gives a gap of 4.14 eV and the hybrid with 28.9% exact exchange 6.28 eV. That share is 1/ε∞, with ε∞ = 3.45 from r²SCAN's linear response for F1-1, since this one's own ε∞ wasn't calculated. Adding the shift gives 6.22 eV.
The density of states per eV and atom, smeared by 0.1 eV, against the energy in eV from the valence top. An orbital's share counts only what lies in the atoms' spheres. Energies with no states are left out. Columns: total, O p, Se p, Pb s, Sr d, Ba d.
-7.2: 0.03 0.00 0.00 0.01 0.00 0.00
-7.0: 0.17 0.03 0.01 0.07 0.00 0.00
-6.8: 0.14 0.03 0.01 0.05 0.00 0.00
-6.6: 0.01 0.00 0.00 0.00 0.00 0.00
-6.0: 0.01 0.00 0.00 0.00 0.00 0.00
-5.8: 0.31 0.13 0.07 0.00 0.00 0.00
-5.6: 0.95 0.40 0.22 0.00 0.00 0.00
-5.4: 0.95 0.40 0.22 0.00 0.00 0.00
-5.2: 0.67 0.30 0.16 0.00 0.00 0.00
-5.0: 0.67 0.31 0.15 0.00 0.00 0.00
-4.8: 0.71 0.33 0.16 0.00 0.00 0.00
-4.6: 0.49 0.22 0.11 0.01 0.00 0.00
-4.4: 0.58 0.25 0.14 0.00 0.00 0.00
-4.2: 0.52 0.22 0.12 0.01 0.00 0.00
-4.0: 0.15 0.06 0.03 0.01 0.00 0.00
-3.0: 0.10 0.06 0.00 0.00 0.00 0.00
-2.8: 0.49 0.29 0.00 0.00 0.00 0.00
-2.6: 0.72 0.44 0.01 0.00 0.00 0.00
-2.4: 0.97 0.61 0.01 0.00 0.01 0.00
-2.2: 1.04 0.67 0.01 0.00 0.01 0.00
-2.0: 0.68 0.44 0.00 0.00 0.00 0.00
-1.8: 0.62 0.41 0.00 0.00 0.00 0.00
-1.6: 1.00 0.68 0.01 0.00 0.01 0.00
-1.4: 1.17 0.81 0.01 0.00 0.01 0.00
-1.2: 1.27 0.90 0.01 0.00 0.01 0.00
-1.0: 1.16 0.82 0.02 0.00 0.00 0.00
-0.8: 0.92 0.63 0.03 0.01 0.00 0.00
-0.6: 0.68 0.42 0.04 0.01 0.00 0.00
-0.4: 0.58 0.34 0.05 0.01 0.00 0.00
-0.2: 0.41 0.24 0.04 0.01 0.00 0.00
0.0: 0.18 0.10 0.02 0.01 0.00 0.00
0.2: 0.01 0.01 0.00 0.00 0.00 0.00
4.0: 0.07 0.01 0.01 0.00 0.00 0.00
4.2: 0.20 0.04 0.03 0.00 0.00 0.00
4.4: 0.26 0.06 0.04 0.00 0.00 0.00
4.6: 0.32 0.07 0.05 0.00 0.00 0.00
4.8: 0.36 0.07 0.05 0.00 0.00 0.00
5.0: 0.38 0.07 0.06 0.00 0.00 0.01
5.2: 0.36 0.07 0.06 0.00 0.00 0.01
5.4: 0.33 0.06 0.05 0.00 0.01 0.01
5.6: 0.35 0.06 0.06 0.00 0.01 0.01
5.8: 0.40 0.07 0.06 0.00 0.01 0.01
6.0: 0.45 0.07 0.07 0.00 0.01 0.02
6.2: 0.45 0.07 0.07 0.00 0.01 0.02
6.4: 0.41 0.07 0.06 0.00 0.01 0.02
6.6: 0.45 0.08 0.07 0.00 0.02 0.02
6.8: 0.50 0.09 0.07 0.00 0.03 0.03
7.0: 0.49 0.09 0.07 0.00 0.03 0.03
7.2: 0.51 0.09 0.07 0.00 0.03 0.04
7.4: 0.46 0.08 0.06 0.00 0.04 0.03
7.6: 0.47 0.08 0.05 0.00 0.05 0.04
7.8: 0.56 0.08 0.05 0.00 0.06 0.06
8.0: 0.68 0.10 0.05 0.00 0.07 0.08
8.2: 0.75 0.10 0.06 0.00 0.09 0.10
8.4: 0.73 0.09 0.05 0.00 0.10 0.10
8.6: 0.76 0.09 0.05 0.00 0.12 0.11
8.8: 0.63 0.07 0.04 0.00 0.12 0.09
9.0: 0.50 0.06 0.03 0.00 0.10 0.07

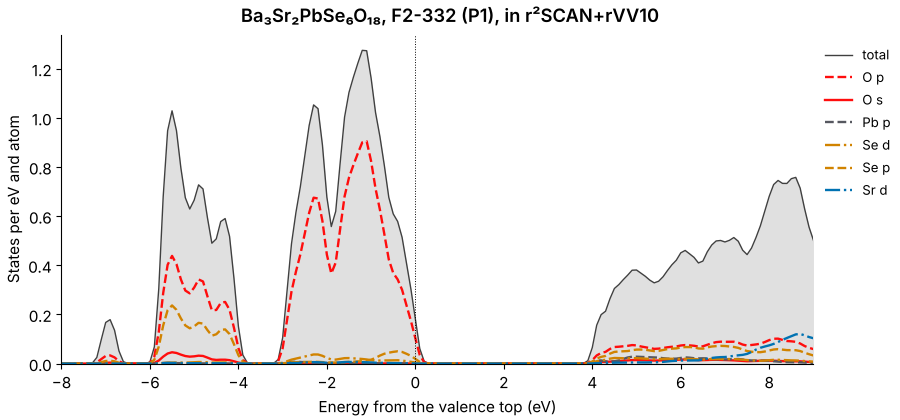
Density of states of F2-332, smeared by 0.1 eV. The gap on the k-mesh is 4.09 eV. The valence top has most weight on O p, and the conduction bottom on O p. No bands along a path were calculated for this cell of 60 atoms.

F2-712, an ordering of polymorph F2, has 60 atoms in the cell that was calculated.
Relaxed:
P1; a 8.876, b 10.636, c 10.801, α 104.0, β 93.3, γ 95.5
Ba 0.579 0.206 0.128
Ba 0.083 0.137 0.191
Ba 0.930 0.868 0.777
Ba 0.243 0.543 0.458
Ba 0.755 0.475 0.525
Ba 0.593 0.133 0.704
Sr 0.925 0.801 0.352
Sr 0.409 0.855 0.259
Sr 0.260 0.477 0.036
Sr 0.055 0.214 0.624
Pb 0.427 0.816 0.846
Pb 0.731 0.538 0.939
Se 0.597 0.780 0.562
Se 0.736 0.106 0.391
Se 0.574 0.571 0.254
Se 0.742 0.889 0.078
Se 0.927 0.448 0.223
Se 0.090 0.771 0.056
Se 0.922 0.237 0.923
Se 0.077 0.565 0.760
Se 0.269 0.110 0.897
Se 0.420 0.432 0.719
Se 0.241 0.945 0.533
Se 0.395 0.220 0.424
O 0.376 0.105 0.283
O 0.949 0.566 0.363
O 0.566 0.936 0.105
O 0.553 0.461 0.109
O 0.902 0.043 0.362
O 0.627 0.988 0.438
O 0.784 0.219 0.534
O 0.663 0.708 0.225
O 0.176 0.988 0.949
O 0.776 0.741 0.532
O 0.159 0.693 0.710
O 0.393 0.611 0.265
O 0.704 0.774 0.935
O 0.285 0.236 0.032
O 0.894 0.603 0.773
O 0.896 0.122 0.780
O 0.270 0.726 0.041
O 0.998 0.642 0.098
O 0.116 0.885 0.200
O 0.022 0.360 0.877
O 0.518 0.643 0.600
O 0.108 0.408 0.208
O 0.480 0.353 0.382
O 0.744 0.284 0.936
O 0.053 0.447 0.618
O 0.636 0.884 0.712
O 0.213 0.258 0.440
O 0.220 0.795 0.429
O 0.606 0.402 0.716
O 0.334 0.289 0.738
O 0.428 0.536 0.867
O 0.341 0.929 0.664
O 0.845 0.318 0.274
O 0.451 0.068 0.902
O 0.826 0.019 0.031
O 0.061 0.959 0.578
Ba has 9 O at 2.65–3.16 Å; Sr has 7 or 8 O at 2.49–3.05 Å (uncounted ones from 3.12); Pb has 7 or 9 O at 2.55–3.05 Å (uncounted ones from 3.10); Se has 3 O at 1.67–1.72 Å.
By those neighbours, the Ba polyhedra share corners and edges with one another and form a three-dimensional network; the Sr polyhedra share corners and edges with one another and form sheets; the Pb polyhedra share edges with one another and form isolated groups; no two Se share an anion. All the bonds between cations and anions together form a three-dimensional network.
Volume 16.36 Å³/atom. Energy +15.3 meV/atom above DFT's lowest, where the learned potential had +15.2 above its own lowest of these.
On the final k-mesh, 3×3×3, the largest force is 0.037 eV/Å.
The gap is 4.19 eV, and direct to within 0.005 eV.
The valence top lies at k = (0.000, 0.333, 0.333) in the calculated cell's axes, and is 71% O p, 10% Pb s, 10% Se p and 4% Se s. Its inverse masses along x, y and z are 0.33, 0.16 and 0.06 per electron mass.
The conduction bottom lies at k = (0.000, 0.000, 0.333) in the calculated cell's axes, and is 41% O p, 26% Se p, 13% Se d, 8% Pb p and 6% O s. Its inverse masses along x, y and z are 0.24, 0.09 and 0.28 per electron mass.
The relaxation and the bands in r²SCAN+rVV10 took 12139 s on 60 CPU cores (Intel(R) Xeon(R) Processor).
In our DFT code, on that code's own k-mesh, r²SCAN without rVV10 gives a gap of 4.20 eV and the hybrid with 28.9% exact exchange 6.36 eV. That share is 1/ε∞, with ε∞ = 3.45 from r²SCAN's linear response for F1-1, since this one's own ε∞ wasn't calculated. Adding the shift gives 6.35 eV.
